# The electronic properties of each polymorph of Y3Ga5B8O24

The nominal charges in Y3Ga5B8O24 are Y +3, Ga +3, B +3 and O -2. A search with a learned interatomic potential found its low states, of which a few were chosen to stand for the rest. The states were relaxed in DFT (VASP 6.6.1, r²SCAN+rVV10, PAW, a cutoff of 600 eV, no spin-orbit coupling and no U), keeping their symmetry. They were picked by the potential's energies, as the lowest states of the close polymorphs and of some unlike ones, with samples of the orderings, so some low states are left out. The relaxations used a coarser k-mesh than the final energies and bands. A structure is given by its space group, its conventional cell in Å and degrees, and one atom of each site, with its Wyckoff position and fractional coordinates. Wave vectors and meshes refer to the primitive cell that was calculated, which isn't always the one printed. An atom's neighbours are those within 1.2 times the distance of its nearest, with each distance scaled by the two atoms' covalent radii, and any within the sum of those radii.

The states, with their space group (at a looser tolerance than in the listed structures), their energy in meV per atom above the lowest in DFT and in the learned potential, their volume in Å³/atom, and their r²SCAN+rVV10 gap in eV:
F1-1 (one ordering of polymorph F1), P-1: 0.0, 0.0, 9.69, 5.08 (7.96 in the hybrid)
F2-1 (one ordering of polymorph F2), C2: +16.4, +15.6, 9.96, 5.26 (8.08 in the hybrid)
F1-SQS (a special quasirandom structure of polymorph F1), P1: +20.2, +21.4, 9.69, 4.73 (7.59 in the hybrid)
S39 (an ordered state), P1: +32.2, +32.5, 9.88, 4.42 (7.29 in the hybrid)
F2-5 (an ordering of polymorph F2), P1: +46.1, +45.1, 9.68, 4.71 (7.57 in the hybrid)
F2-9 (an ordering of polymorph F2), P1: +50.2, +49.7, 10.04, 4.73 (7.54 in the hybrid)
F2-11 (an ordering of polymorph F2), P1: +54.9, +53.8, 10.15, 4.34 (7.21 in the hybrid)
The hybrid's share of exact exchange is 1/ε∞. For S39, F2-1, F2-5, F2-9 and F2-11 it was taken from another low structure's ε∞. Any other ordering takes its framework's.

The polymorphs in DFT, with the static energy of the lowest state calculated for each, in meV per atom above the lowest of all and then against the competing mixture:
F1: 0.0, +24.9
F2: +16.4, +41.3
S39: +32.2, +57.1
Of the potential's leading polymorphs, F3, S44 and S56 have no DFT result.
In static DFT Y3Ga5B8O24 lies 24.9 meV/atom above GaBO3 and YBO3, which are DFT's lowest mixture of the solids that the potential put in a mixture at any temperature. With the potential's free energies shifted by DFT, the lowest polymorph with DFT and its free energy above the products in meV per atom are F1 at +22.8 at 100 K, F1 at +20.1 at 300 K, F1 at +17.6 at 450 K, F1 at +16.0 at 600 K and F1 at +15.3 at 900 K. On that basis, at 100, 300 and 450 K Y3Ga5B8O24 is unstable, and would split into GaBO3 and YBO3; at 600 and 900 K it is unstable, and would split into YBO3 and YGa3B4O12.

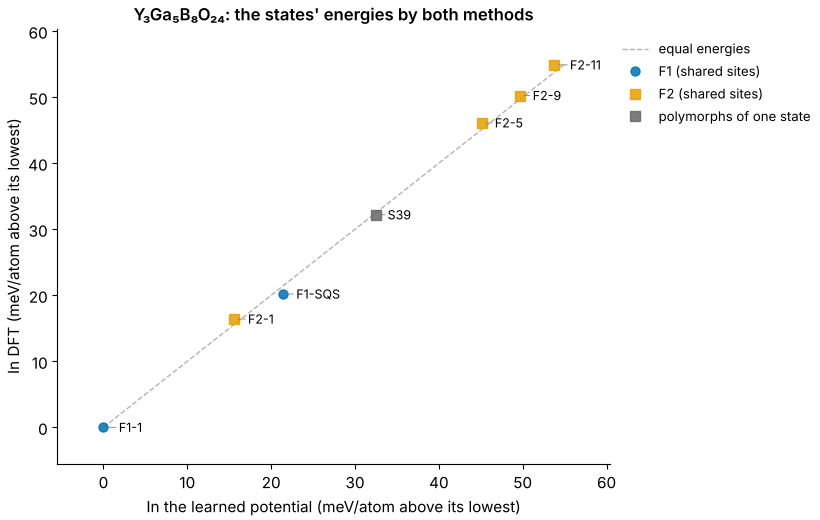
The static energies of the 7 states relaxed in r²SCAN+rVV10 against the learned potential's, by polymorph. Both put F1-1 lowest. After a common shift the two differ by 0.8 meV/atom, as a root mean square.

## Each polymorph's properties

Each polymorph has its own properties, averaged over its own orderings and no others. An ordering's share is the potential's, for all the orderings that it stands for, times the Boltzmann factor of what DFT changes in the energy of its cell. Where one ordering's DFT energy is rough, its polymorph keeps the potential's shares, and DFT moves no weight. An error of 1 meV per atom in a large cell is several kT, so DFT's shares can fall on one ordering by chance, and the average under the potential's own shares follows in brackets. The spread is that over the orderings. The polymorphs' properties are for static structures, with no thermal expansion and no shift of the gap by vibrations.

Polymorph F1, from its one ordering with a weight in DFT, F1-1:
volume: 9.69 Å³/atom
r²SCAN+rVV10 gap: 5.077 eV
r²SCAN+rVV10 direct gap: 5.093 eV
gap in the hybrid: 7.965 eV
mean inverse hole mass: 0.30 per electron mass
mean inverse electron mass: 1.45 per electron mass
framework's ε∞: 3.38

Polymorph F2 at 100 K: F2-1 100%. That is 1.0 effective orderings, and the weights are the potential's.
volume: 9.96 Å³/atom
r²SCAN+rVV10 gap: 5.255 eV
r²SCAN+rVV10 direct gap: 5.326 eV
gap in the hybrid: 8.085 eV
mean inverse hole mass: 0.34 per electron mass
mean inverse electron mass: 1.78 per electron mass

Polymorph F2 at 200 K: F2-1 100%. That is 1.0 effective orderings, and the weights are the potential's.
volume: 9.96 Å³/atom
r²SCAN+rVV10 gap: 5.255 eV
r²SCAN+rVV10 direct gap: 5.326 eV
gap in the hybrid: 8.085 eV
mean inverse hole mass: 0.34 per electron mass
mean inverse electron mass: 1.78 per electron mass

Polymorph F2 at 300 K: F2-1 100%. That is 1.0 effective orderings, and the weights are the potential's.
volume: 9.96 Å³/atom
r²SCAN+rVV10 gap: 5.255 eV
r²SCAN+rVV10 direct gap: 5.326 eV
gap in the hybrid: 8.085 eV
mean inverse hole mass: 0.34 per electron mass
mean inverse electron mass: 1.78 per electron mass

Polymorph F2 at 450 K: F2-1 100%. That is 1.0 effective orderings, and the weights are the potential's.
volume: 9.96 Å³/atom
r²SCAN+rVV10 gap: 5.255 eV
r²SCAN+rVV10 direct gap: 5.326 eV
gap in the hybrid: 8.085 eV
mean inverse hole mass: 0.34 per electron mass
mean inverse electron mass: 1.78 per electron mass

Polymorph F2 at 600 K: F2-1 100%. That is 1.0 effective orderings, and the weights are the potential's.
volume: 9.96 Å³/atom
r²SCAN+rVV10 gap: 5.255 eV
r²SCAN+rVV10 direct gap: 5.326 eV
gap in the hybrid: 8.085 eV
mean inverse hole mass: 0.34 per electron mass
mean inverse electron mass: 1.78 per electron mass

Polymorph F2 at 750 K: F2-1 100%. That is 1.0 effective orderings, and the weights are the potential's.
volume: 9.96 Å³/atom
r²SCAN+rVV10 gap: 5.255 eV
r²SCAN+rVV10 direct gap: 5.326 eV
gap in the hybrid: 8.085 eV
mean inverse hole mass: 0.34 per electron mass
mean inverse electron mass: 1.78 per electron mass

Polymorph F2 at 900 K: F2-1 100%. That is 1.0 effective orderings, and the weights are the potential's.
volume: 9.96 Å³/atom, spread 0.00 (9.96)
r²SCAN+rVV10 gap: 5.255 eV, spread 0.000 (5.255)
r²SCAN+rVV10 direct gap: 5.326 eV, spread 0.000 (5.326)
gap in the hybrid: 8.085 eV, spread 0.000 (8.085)
mean inverse hole mass: 0.34 per electron mass
mean inverse electron mass: 1.78 per electron mass

Polymorph F2 at 1050 K: F2-1 100%. That is 1.0 effective orderings, and the weights are the potential's.
volume: 9.96 Å³/atom, spread 0.00 (9.96)
r²SCAN+rVV10 gap: 5.255 eV, spread 0.001 (5.255)
r²SCAN+rVV10 direct gap: 5.326 eV, spread 0.001 (5.326)
gap in the hybrid: 8.085 eV, spread 0.001 (8.085)
mean inverse hole mass: 0.34 per electron mass, spread 0.00 (0.34)
mean inverse electron mass: 1.78 per electron mass, spread 0.00 (1.78)

Polymorph F2 at 1200 K: F2-1 100%. That is 1.0 effective orderings, and the weights are the potential's.
volume: 9.96 Å³/atom, spread 0.00 (9.96)
r²SCAN+rVV10 gap: 5.255 eV, spread 0.001 (5.255)
r²SCAN+rVV10 direct gap: 5.326 eV, spread 0.001 (5.326)
gap in the hybrid: 8.085 eV, spread 0.001 (8.085)
mean inverse hole mass: 0.34 per electron mass, spread 0.00 (0.34)
mean inverse electron mass: 1.78 per electron mass, spread 0.00 (1.78)

Polymorph F2 at 1500 K: F2-1 100%. That is 1.0 effective orderings, and the weights are the potential's.
volume: 9.96 Å³/atom, spread 0.00 (9.96)
r²SCAN+rVV10 gap: 5.255 eV, spread 0.005 (5.255)
r²SCAN+rVV10 direct gap: 5.326 eV, spread 0.005 (5.326)
gap in the hybrid: 8.085 eV, spread 0.004 (8.085)
mean inverse hole mass: 0.34 per electron mass, spread 0.00 (0.34)
mean inverse electron mass: 1.78 per electron mass, spread 0.00 (1.78)

Polymorph F2 at 1800 K: F2-1 100%. That is 1.0 effective orderings, and the weights are the potential's.
volume: 9.96 Å³/atom, spread 0.00 (9.96)
r²SCAN+rVV10 gap: 5.255 eV, spread 0.012 (5.255)
r²SCAN+rVV10 direct gap: 5.326 eV, spread 0.012 (5.326)
gap in the hybrid: 8.085 eV, spread 0.011 (8.085)
mean inverse hole mass: 0.34 per electron mass, spread 0.00 (0.34)
mean inverse electron mass: 1.78 per electron mass, spread 0.00 (1.78)

Polymorph S39, which is taken as one ordered structure:
volume: 9.88 Å³/atom
r²SCAN+rVV10 gap: 4.425 eV
r²SCAN+rVV10 direct gap: 4.693 eV
gap in the hybrid: 7.294 eV
mean inverse hole mass: 0.19 per electron mass
mean inverse electron mass: 1.56 per electron mass

The mean density of states of polymorph F1 at 300 K, per eV and atom, every 0.2 eV from -8 eV, with each ordering's valence top or Fermi level at 0:
0.00 0.00 0.06 0.23 0.24 0.28 0.25 0.23 0.20 0.31 0.28 0.33 0.48 0.50 0.57 0.59 0.57 0.50 0.51 0.49 0.36 0.34 0.29 0.27 0.31 0.31 0.41 0.47 0.49 0.57 0.54 0.60 0.77 0.79 0.71 0.84 0.75 0.72 0.77 0.78 0.26 0.01 0.00 0.00 0.00 0.00 0.00 0.00 0.00 0.00 0.00 0.00 0.00 0.00 0.00 0.00 0.00 0.00 0.00 0.00 0.00 0.00 0.00 0.00 0.00 0.01 0.01 0.03 0.04 0.06 0.07 0.36 0.34 0.46 0.41 0.42 0.37 0.30 0.34 0.27 0.19 0.26 0.37 0.35 0.38 0.28 0.14 0.25 0.30 0.21 0.23 0.33 0.32 0.23 0.28 0.30 0.17 0.22 0.29 0.26 0.21 0.30 0.35 0.36 0.36

The mean density of states of polymorph F1 at 900 K, per eV and atom, every 0.2 eV from -8 eV, with each ordering's valence top or Fermi level at 0:
0.00 0.00 0.06 0.23 0.24 0.28 0.25 0.23 0.20 0.31 0.28 0.33 0.48 0.50 0.57 0.59 0.57 0.50 0.51 0.49 0.36 0.34 0.29 0.27 0.31 0.31 0.41 0.47 0.49 0.57 0.54 0.60 0.77 0.79 0.71 0.84 0.75 0.72 0.77 0.78 0.26 0.01 0.00 0.00 0.00 0.00 0.00 0.00 0.00 0.00 0.00 0.00 0.00 0.00 0.00 0.00 0.00 0.00 0.00 0.00 0.00 0.00 0.00 0.00 0.00 0.01 0.01 0.03 0.04 0.06 0.07 0.36 0.34 0.46 0.41 0.42 0.37 0.30 0.34 0.27 0.19 0.26 0.37 0.35 0.38 0.28 0.14 0.25 0.30 0.21 0.23 0.33 0.32 0.23 0.28 0.30 0.17 0.22 0.29 0.26 0.21 0.30 0.35 0.36 0.36

The mean density of states of polymorph F2 at 300 K, per eV and atom, every 0.2 eV from -8 eV, with each ordering's valence top or Fermi level at 0:
0.12 0.22 0.28 0.27 0.17 0.12 0.19 0.16 0.18 0.30 0.43 0.40 0.47 0.49 0.36 0.39 0.58 0.57 0.58 0.57 0.44 0.33 0.24 0.33 0.31 0.38 0.41 0.52 0.60 0.56 0.58 0.68 0.70 0.73 0.85 0.82 0.83 0.72 0.49 0.35 0.16 0.00 0.00 0.00 0.00 0.00 0.00 0.00 0.00 0.00 0.00 0.00 0.00 0.00 0.00 0.00 0.00 0.00 0.00 0.00 0.00 0.00 0.00 0.00 0.00 0.00 0.01 0.01 0.07 0.26 0.31 0.33 0.45 0.39 0.39 0.36 0.37 0.37 0.29 0.25 0.35 0.36 0.38 0.30 0.32 0.34 0.35 0.30 0.29 0.23 0.23 0.20 0.21 0.14 0.18 0.21 0.25 0.32 0.31 0.34 0.30 0.38 0.35 0.30 0.30

The mean density of states of polymorph F2 at 900 K, per eV and atom, every 0.2 eV from -8 eV, with each ordering's valence top or Fermi level at 0:
0.12 0.22 0.28 0.27 0.17 0.12 0.19 0.16 0.18 0.30 0.43 0.40 0.47 0.49 0.36 0.39 0.58 0.57 0.58 0.57 0.44 0.33 0.24 0.33 0.31 0.38 0.41 0.52 0.60 0.56 0.58 0.68 0.70 0.73 0.85 0.82 0.83 0.72 0.49 0.35 0.16 0.00 0.00 0.00 0.00 0.00 0.00 0.00 0.00 0.00 0.00 0.00 0.00 0.00 0.00 0.00 0.00 0.00 0.00 0.00 0.00 0.00 0.00 0.00 0.00 0.00 0.01 0.01 0.07 0.26 0.31 0.33 0.45 0.39 0.39 0.36 0.37 0.37 0.29 0.25 0.35 0.36 0.38 0.30 0.32 0.34 0.35 0.30 0.29 0.23 0.23 0.20 0.21 0.14 0.18 0.21 0.25 0.32 0.31 0.34 0.30 0.38 0.35 0.30 0.30

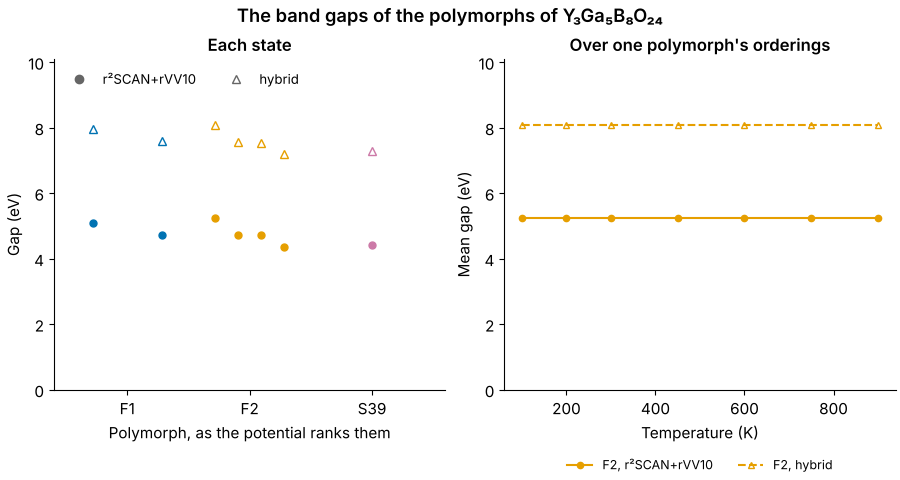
Left, the gaps of each polymorph's states that have DFT, with the hybrid's as triangles; in r²SCAN+rVV10 F1 has 4.73 to 5.08 eV, counting the cell that began quasirandom. Right, each polymorph with shared sites averaged over its own static orderings alone, with their spread shaded. In r²SCAN+rVV10 F2 has 5.26 eV at 300 K and 5.26 at 900 K.

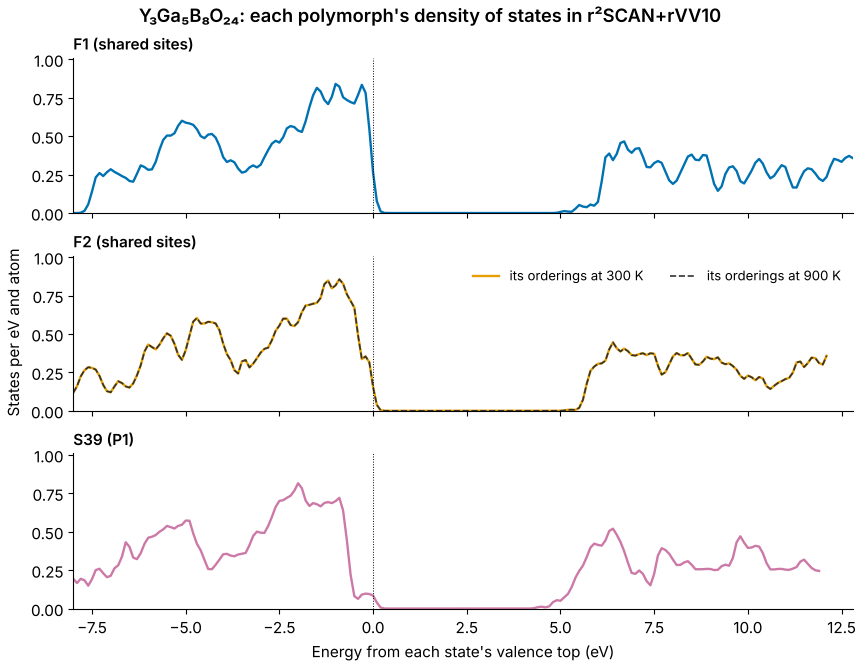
The density of states of F1, F2 and S39. F2 is averaged over its own static orderings, as weighted at 300 and 900 K. Each state's valence top is put at 0, and each is smeared by 0.1 eV.
